# Charges and bonding: KAsPo3, polymorph S1

The nominal charges in KAsPo3 are K +1, As +5 and Po -2.

It is one ordered structure, in space group P-1.

Bader's analysis divides space at the surfaces across which the electron density has no gradient, so that each nucleus has a basin. The basins were found in the density of all electrons, rebuilt from the projector-augmented waves, with the weights of Yu and Trinkle in critic2. The smooth valence density was then added up in them, since a grid can't resolve the cusps at the nuclei.

The cell has 10 atoms, and these vectors in Å, which fix the axes x, y and z and all fractional coordinates: a₁ = (6.4600, 0.0013, -0.0572); a₂ = (1.6328, 6.4449, 0.0034); a₃ = (2.0113, 2.6969, 8.9210). The density is that of r²SCAN+rVV10 in VASP at 600 eV, on a 6×6×4 mesh of k-points, and is tabulated on a grid of 96×96×144 points.

```
       N       E                     dE             d eps       ncg     rms          rms(c)
DAV:   1    -0.400948549701E+03   -0.40095E+03   -0.25228E+00 16384   0.179E+01    0.139E+00
DAV:   2    -0.400967209936E+03   -0.18660E-01   -0.24154E-01 20088   0.679E+00    0.766E-01
DAV:   3    -0.400969334298E+03   -0.21244E-02   -0.34065E-02 20992   0.187E+00    0.327E-01
DAV:   4    -0.400970286698E+03   -0.95240E-03   -0.52783E-03 19944   0.129E+00    0.859E-02
DAV:   5    -0.400970357194E+03   -0.70496E-04   -0.96498E-04 21704   0.755E-01    0.483E-02
DAV:   6    -0.400970381010E+03   -0.23816E-04   -0.45205E-04 22032   0.183E-01    0.280E-02
DAV:   7    -0.400970375674E+03    0.53362E-05   -0.59755E-05 15672   0.116E-01    0.590E-03
DAV:   8    -0.400970375676E+03   -0.27649E-08   -0.87968E-06 10344   0.101E-01
   1 F= -.40097038E+03 E0= -.40096761E+03  d E =-.553648E-02
```

This is critic2's table, with the atoms in order of atomic number. Volumes are in bohr³, each of 0.14818 Å³. The last column has the valence electrons in each basin, and the columns cp, ncp and mult, which label the sites, aren't used. Nor are Pop and Lap, the sums of the whole density and its Laplacian, which the cusps spoil.

```
* Integrated atomic properties
# Integrable properties 1 to 4
# Id   cp   ncp   Name  Z   mult     Volume            Pop             Lap          electrons
  1    1    1      K    19  --   1.52626977E+02  1.80238851E+01 -4.87619467E-01  8.21670262E+00
  2    2    2      K    19  --   1.52642239E+02  1.84313202E+01 -4.77135228E-01  8.21663350E+00
  3    3    3      As   33  --   1.90702583E+02  3.18381239E+01  1.00437517E+00  1.50829255E+01
  4    4    4      As   33  --   1.90610029E+02  3.25308953E+01  9.19597329E-01  1.50827147E+01
  5    5    5      Po   84  --   3.05048575E+02  7.82101829E+01 -1.19688460E+00  1.82298066E+01
  6    6    6      Po   84  --   3.05070658E+02  7.94209109E+01 -7.51631211E-01  1.82303316E+01
  7    7    7      Po   84  --   3.10255846E+02  8.94751523E+01 -2.28037156E+00  1.82908168E+01
  8    8    8      Po   84  --   2.96123149E+02  7.89045576E+01  5.93603567E-01  1.81795269E+01
  9    9    9      Po   84  --   2.95944422E+02  8.03142959E+01  2.66793076E+00  1.81791848E+01
  10   10   10     Po   84  --   3.10221391E+02  7.74704746E+01  8.13523171E-03  1.82913567E+01
------------------------------------------------------------------------------------------------
  Sum                            2.50924587E+03  5.84619799E+02 -1.35969187E-11  1.56000000E+02
```

critic2 took 4.4 s, reading the grids included, with 16 threads (AMD EPYC).

The basins hold 156.000 of the cell's 156 valence electrons, and fill 371.83 of its 371.83 Å³. An atom's charge is the valence count that the calculation gives it, less the electrons N in its basin. Its radius is that of a sphere of the basin's volume.

| Site | Atoms | Fractional position | Valence | N | Charge (e) | Volume (Å³) | Radius (Å) |
| --- | --- | --- | --- | --- | --- | --- | --- |
| K | 2 | 0.795 0.938 0.737 | 9 | 8.217 | +0.783 | 22.62 | 1.75 |
| Po1 | 2 | 0.296 0.105 0.601 | 18 | 18.230 | -0.230 | 45.21 | 2.21 |
| Po2 | 2 | 0.062 0.378 0.846 | 18 | 18.291 | -0.291 | 45.97 | 2.22 |
| Po3 | 2 | 0.421 0.573 0.149 | 18 | 18.179 | -0.179 | 43.87 | 2.19 |
| As | 2 | 0.304 0.527 0.455 | 15 | 15.083 | -0.083 | 28.25 | 1.89 |

For an error bar the charges were found again in r²SCAN with lighter settings: 500 eV, a 4×4×3 mesh, a grid of 80×80×120 points and no rVV10.

```
* Integrated atomic properties
# Integrable properties 1 to 4
# Id   cp   ncp   Name  Z   mult     Volume            Pop             Lap          electrons
  1    1    1      K    19  --   1.52720951E+02  1.75394869E+01 -2.53006771E+01  8.21354082E+00
  2    2    2      K    19  --   1.52737840E+02  1.82945055E+01 -1.99882937E+00  8.21349025E+00
  3    3    3      As   33  --   1.90723540E+02  3.17606263E+01  2.75880167E+00  1.50831918E+01
  4    4    4      As   33  --   1.90633921E+02  3.15083729E+01 -8.60935643E-01  1.50829456E+01
  5    5    5      Po   84  --   3.04401499E+02  7.98776909E+01  5.29067288E+00  1.82111332E+01
  6    6    6      Po   84  --   3.04419411E+02  1.26498964E+02  1.79010692E+01  1.82115955E+01
  7    7    7      Po   84  --   3.10538748E+02  7.95099937E+01 -1.21529082E+00  1.82956817E+01
  8    8    8      Po   84  --   2.96375577E+02  7.91614222E+01  2.92657044E+00  1.81963412E+01
  9    9    9      Po   84  --   2.96195427E+02  7.79301642E+01  2.04259537E+00  1.81959555E+01
  10   10   10     Po   84  --   3.10498955E+02  8.01960363E+01 -1.54397663E+00  1.82961237E+01
------------------------------------------------------------------------------------------------
  Sum                            2.50924587E+03  6.22277263E+02 -4.70268269E-12  1.55999999E+02
```

critic2 took 2.0 s, reading the grids included, with 16 threads (Intel(R) Xeon(R) Processor @ 2.80GHz).

The error bar is the size of the change in each element's mean. It covers the settings, but neither the functional nor the choice of how to divide space.

| Element | First run (e) | Lighter settings (e) | ± |
| --- | --- | --- | --- |
| K | +0.783 | +0.787 | 0.003 |
| Po | -0.234 | -0.234 | 0.001 |
| As | -0.083 | -0.083 | 0.000 |

Hirshfeld's rule divides space otherwise. It shares the density at each point among the atoms in proportion to their free, neutral densities, and usually gives smaller charges. Here it was applied to the smooth valence density of the first run.

```
* Integrated atomic properties
# Integrable properties 1 to 4
# Id   cp   ncp   Name  Z   mult     Volume            Pop             Lap          electrons
  1    1    1      K    19  --   2.48214947E+02  1.87081251E+01  1.02755978E+00  8.89364084E+00
  2    2    2      K    19  --   2.48242641E+02  1.91155895E+01  1.02678379E+00  8.89361645E+00
  3    3    3      As   33  --   1.83468079E+02  3.17560986E+01 -1.28558749E-01  1.49794531E+01
  4    4    4      As   33  --   1.83398890E+02  3.24491617E+01 -1.32590864E-01  1.49794412E+01
  5    5    5      Po   84  --   2.75780787E+02  7.80047145E+01 -3.03808228E-01  1.80384070E+01
  6    6    6      Po   84  --   2.75789915E+02  7.92151758E+01 -3.03040118E-01  1.80386968E+01
  7    7    7      Po   84  --   2.77909970E+02  8.92478782E+01 -3.15030237E-01  1.80674496E+01
  8    8    8      Po   84  --   2.69323651E+02  7.87350763E+01 -2.77021524E-01  1.80208071E+01
  9    9    9      Po   84  --   2.69224623E+02  8.01450097E+01 -2.77017436E-01  1.80207229E+01
  10   10   10     Po   84  --   2.77892369E+02  7.72429695E+01 -3.17276417E-01  1.80677648E+01
------------------------------------------------------------------------------------------------
  Sum                            2.50924587E+03  5.84619799E+02  3.31322747E-11  1.56000000E+02
```

critic2 took 9.3 s, reading the grids included, with 16 threads (AMD EPYC).

| Element | Valence | Mean N | Hirshfeld charge (e) | Bader charge (e) |
| --- | --- | --- | --- | --- |
| K | 9 | 8.894 | +0.106 | +0.783 |
| Po | 18 | 18.042 | -0.042 | -0.234 |
| As | 15 | 14.979 | +0.021 | -0.083 |

The nominal charges are oxidation states that were assumed with the composition, and not calculated, so they need not be this structure's. Against them the mean Bader charges are K +0.78 for +1 (78%), Po -0.23 for -2 (12%) and As -0.08 for +5 (the opposite sign).

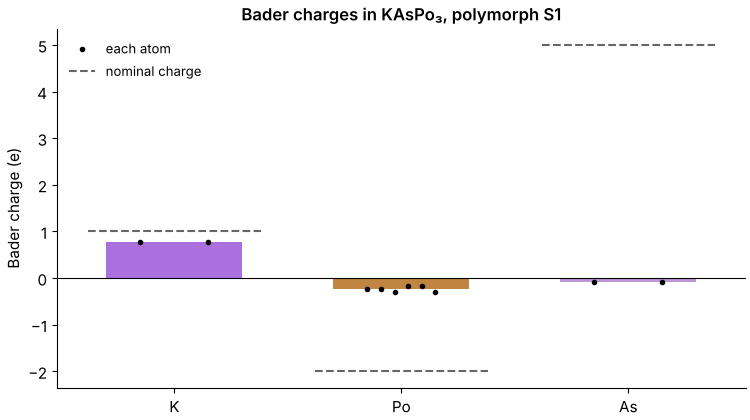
The Bader charge of each atom (dots) and each element's mean (bars), with the assumed nominal charges (dashed).

Neighbours are pairs with no third atom in the sphere that they span, and within 1.2 times either atom's nearest distance, with each distance scaled by the two covalent radii. A contact with under a fifth of the density of the densest one between the same elements is left out, as is one whose line dips twice. Along each pair's straight line the density of all electrons was interpolated, and its least value found. That lies close to the bond critical point of an unbent bond. It is low where closed shells touch, and higher where electrons are shared. Its place divides the distance into two radii.

| Pair | Distance (Å) | In the cell | Least density (e/Å³) | First radius (Å) | Second radius (Å) |
| --- | --- | --- | --- | --- | --- |
| As–As | 2.455 | 1 | 0.570 | 1.23 | 1.23 |
| Po1–As | 2.705 | 1 | 0.449 | 1.41 | 1.30 |
| Po1–As | 2.706 | 1 | 0.449 | 1.41 | 1.30 |
| Po3–As | 2.787 | 1 | 0.396 | 1.45 | 1.34 |
| Po3–As | 2.789 | 1 | 0.394 | 1.45 | 1.34 |
| Po2–Po3 | 3.267 | 1 | 0.217 | 1.63 | 1.63 |
| Po2–Po3 | 3.271 | 1 | 0.216 | 1.64 | 1.64 |
| Po2–Po3 | 3.272 | 1 | 0.218 | 1.64 | 1.64 |
| Po2–Po3 | 3.275 | 1 | 0.216 | 1.64 | 1.64 |
| Po1–Po1 | 3.299 | 1 | 0.212 | 1.65 | 1.65 |
| Po1–Po2 | 3.325 | 1 | 0.199 | 1.66 | 1.66 |
| Po1–Po2 | 3.327 | 1 | 0.198 | 1.66 | 1.66 |
| Po2–Po2 | 3.440 | 1 | 0.172 | 1.72 | 1.72 |
| Po3–Po3 | 3.471 | 1 | 0.140 | 1.74 | 1.74 |
| K–Po1 | 3.511 | 2 | 0.076 | 1.51 | 2.00 |
| K–Po1 | 3.533 | 1 | 0.067 | 1.52 | 2.01 |
| K–Po1 | 3.536 | 1 | 0.067 | 1.52 | 2.02 |
| K–Po2 | 3.599 | 3 | 0.064 | 1.55 | 2.05 |
| K–Po2 | 3.603 | 1 | 0.064 | 1.55 | 2.05 |
| K–Po3 | 3.636 | 1 | 0.060 | 1.56 | 2.07 |
| K–Po3 | 3.638 | 1 | 0.060 | 1.56 | 2.07 |
| K–Po3 | 3.717 | 1 | 0.051 | 1.60 | 2.12 |
| K–Po3 | 3.719 | 1 | 0.051 | 1.60 | 2.12 |
| K–Po1 | 3.877 | 1 | 0.040 | 1.67 | 2.21 |
| K–Po1 | 3.878 | 1 | 0.040 | 1.67 | 2.21 |
| K–Po2 | 4.213 | 1 | 0.026 | 1.77 | 2.44 |
| K–Po2 | 4.216 | 1 | 0.026 | 1.77 | 2.45 |
| K–As | 3.659 | 1 | 0.037 | 1.65 | 2.01 |
| K–As | 3.664 | 1 | 0.037 | 1.65 | 2.02 |

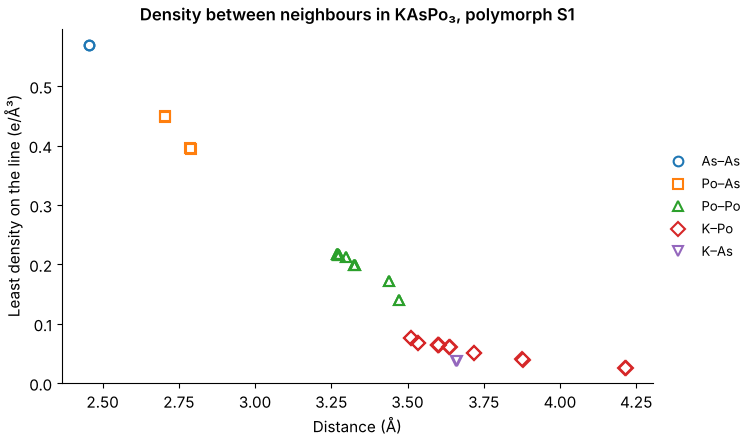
The least electron density on the straight line between each pair of neighbours, against their distance.

This is the density in e/Å³ along the densest contact of each pair of elements, against the share of the way from the first atom to the second.

| Share | As–As, 2.45 Å | Po–As, 2.71 Å | Po–Po, 3.27 Å | K–Po, 3.51 Å | K–As, 3.66 Å |
| --- | --- | --- | --- | --- | --- |
| 0.15 | 24.8 | 26.4 | 15.4 | 3.56 | 3.36 |
| 0.20 | 6.72 | 11 | 4.97 | 1.87 | 1.65 |
| 0.25 | 2.24 | 4.25 | 1.76 | 0.802 | 0.667 |
| 0.30 | 1.13 | 1.81 | 0.804 | 0.325 | 0.255 |
| 0.35 | 0.799 | 0.956 | 0.46 | 0.142 | 0.101 |
| 0.40 | 0.661 | 0.635 | 0.307 | 0.0831 | 0.0491 |
| 0.45 | 0.594 | 0.501 | 0.238 | 0.0782 | 0.037 |
| 0.50 | 0.57 | 0.453 | 0.218 | 0.103 | 0.0437 |
| 0.55 | 0.594 | 0.458 | 0.239 | 0.155 | 0.066 |
| 0.60 | 0.662 | 0.512 | 0.309 | 0.245 | 0.11 |
| 0.65 | 0.799 | 0.619 | 0.464 | 0.398 | 0.189 |
| 0.70 | 1.13 | 0.837 | 0.809 | 0.682 | 0.33 |
| 0.75 | 2.24 | 1.47 | 1.76 | 1.34 | 0.571 |
| 0.80 | 6.72 | 4.1 | 4.97 | 3.59 | 1.11 |
| 0.85 | 24.9 | 16.6 | 15.4 | 12.1 | 3.86 |

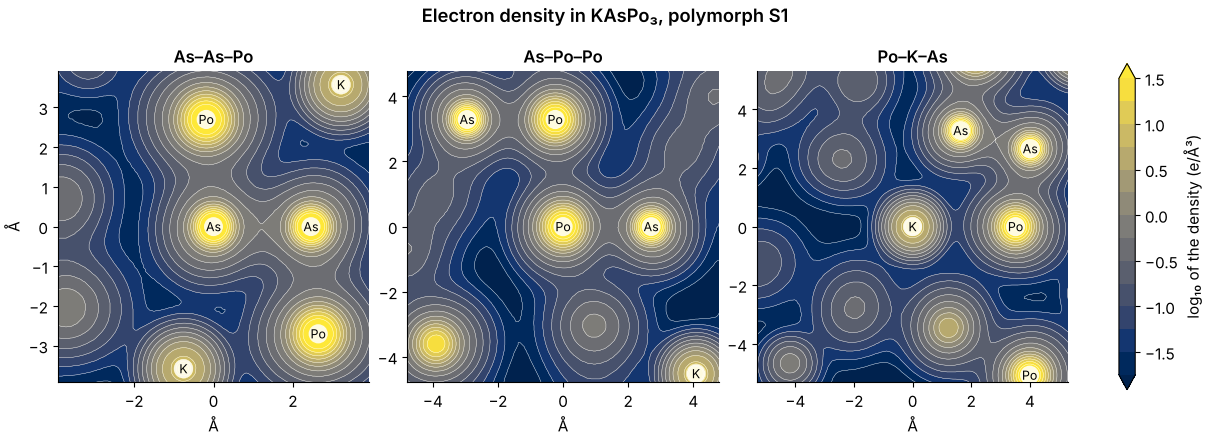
The density of all electrons in planes through As–As–Po, As–Po–Po and Po–K–As, with contours a quarter of a decade apart. Atoms within 0.35 Å of a plane are labelled.

The electron localisation function, ELF, is near 1 where electrons pair, 0.5 in a uniform gas, and near 0 between closed shells. It was found from the smooth valence orbitals on a grid of 40×40×60 points, so it is only qualitative near a nucleus, and means nothing inside the cores. These are its values along the same lines.

| Share | As–As | Po–As | Po–Po | K–Po | K–As |
| --- | --- | --- | --- | --- | --- |
| 0.25 | 0.62 | 0.25 | 0.45 | 0.81 | 0.81 |
| 0.30 | 0.70 | 0.40 | 0.50 | 0.56 | 0.58 |
| 0.35 | 0.74 | 0.46 | 0.45 | 0.15 | 0.17 |
| 0.40 | 0.75 | 0.45 | 0.44 | 0.04 | 0.03 |
| 0.45 | 0.77 | 0.51 | 0.43 | 0.08 | 0.02 |
| 0.50 | 0.78 | 0.62 | 0.40 | 0.37 | 0.06 |
| 0.55 | 0.77 | 0.68 | 0.44 | 0.70 | 0.25 |
| 0.60 | 0.75 | 0.70 | 0.46 | 0.76 | 0.53 |
| 0.65 | 0.74 | 0.71 | 0.46 | 0.68 | 0.68 |
| 0.70 | 0.70 | 0.71 | 0.51 | 0.63 | 0.73 |
| 0.75 | 0.62 | 0.65 | 0.45 | 0.58 | 0.76 |

| Pair | Mean ELF where the density is least |
| --- | --- |
| As–As | 0.78 |
| Po–As | 0.64 |
| Po–Po | 0.37 |
| K–Po | 0.03 |
| K–As | 0.02 |

Its maxima above 0.6 that lie over 0.45 Å from every nucleus mark bonding pairs, lone pairs, or the closed outer shell of an anion or a cation. One this close to a heavy atom can lie inside its core. In a void with almost no density the function is unreliable. Those over 0.5 Å beyond the nearest atom's covalent radius aren't listed. This is the highest beside each site.

| Nearest site | ELF | Fractional position | Distance (Å) | Next nearest | Its distance (Å) |
| --- | --- | --- | --- | --- | --- |
| As | 0.88 | 0.150 0.675 0.483 | 1.27 | K | 3.07 |
| K | 0.88 | 0.700 0.925 0.783 | 0.69 | Po1 | 3.20 |
| Po1 | 0.81 | 0.875 0.950 0.417 | 1.56 | K | 2.53 |
| Po2 | 0.79 | 0.875 0.850 0.983 | 1.50 | K | 2.36 |
| Po3 | 0.79 | 0.375 0.825 0.100 | 1.56 | K | 2.39 |

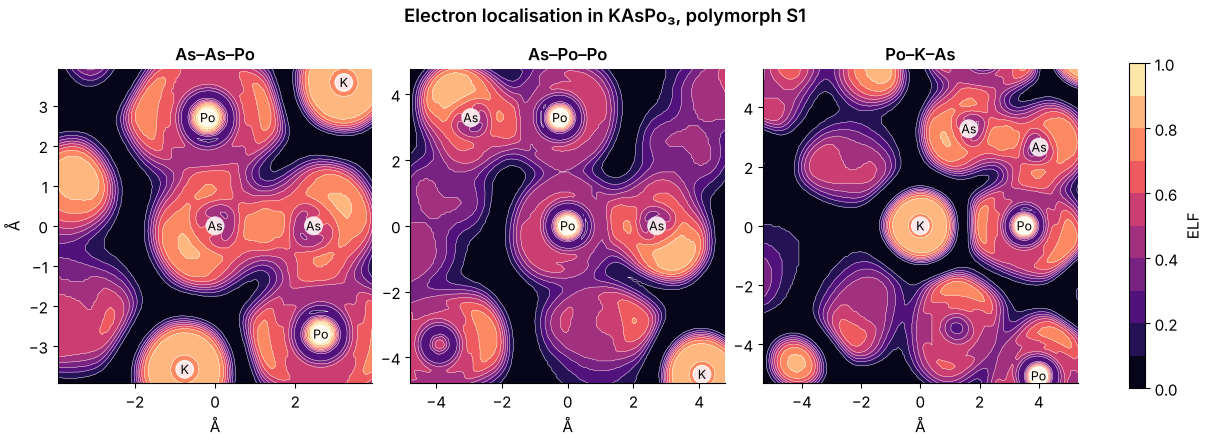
The electron localisation function of the valence electrons in planes through As–As–Po, As–Po–Po and Po–K–As. Atoms within 0.35 Å of a plane are labelled, and values inside their cores mean nothing. Any specks or ragged edges where the density is low are numerical noise.

VASP averages an electron's electrostatic energy in the smooth density over a small sphere round each nucleus. Between atoms of one element, a lower energy tends to bind the core electrons more tightly. It isn't a core level, which also feels exchange and correlation, and the true shape of the atom's own shells inside its sphere. So calculated core levels can split by more or less. These are VASP's values in eV, with the atoms in order of atomic number.

```
 average (electrostatic) potential at core
       1 -84.9387       2 -84.9388       3 -40.3158       4 -40.3153       5 -66.5723
       6 -66.5707       7 -66.4068       8 -66.6375       9 -66.6388      10 -66.4052
```

| Site | Energy at the core (eV) | Below the element's mean (eV) | Madelung potential of the Bader charges (V) | Of the nominal charges (V) |
| --- | --- | --- | --- | --- |
| K | -84.939 | 0.00 | -4.54 | -8.50 |
| Po1 | -66.572 | +0.03 | +1.54 | +21.46 |
| Po2 | -66.406 | -0.13 | +1.60 | +4.83 |
| Po3 | -66.638 | +0.10 | +0.78 | +10.37 |
| As | -40.316 | 0.00 | -0.23 | -16.36 |

The Madelung potentials are Ewald sums over point charges at the other nuclei. A higher one binds electrons more tightly, but it leaves out the atom's own charge and the shapes of its neighbours, so it need not follow small shifts. Their energy, E = ½ Σ qV, is -0.45 eV per atom with the Bader charges and -16.36 with the nominal ones.
